# Adsorption of small molecules: LiCrGaCuCl6, polymorph F1

The nominal charges in LiCrGaCuCl6 are Li +1, Cr +3, Ga +1, Cu +1 and Cl -1.

## Set-up

The slabs are cut from polymorph F1, in its state F1-1, as DFT relaxed it. Its indices are those of the surface energies.

The adsorption energy is E = E_both − E_slab − E_molecule, which is negative where the molecule binds. It bears on how the crystal takes to air, and on its use as a sensor or a catalyst.

The face is (1 −1 0), on its best cut. It is the upper side of the (1 −1 0) slab, whose other side differs and isn't searched. It is in a slab of 120 atoms whose surface cell is 12.81 by 13.34 Å at 101.0°, with one molecule in it. The sites are searched in PET-MAD, an open machine-learned potential trained on r²SCAN, with the D3 dispersion correction added. D3 alone treats Cr as Cu. In each try the molecule is turned at random, lowered at a random place until it touches, and relaxed together with 20 of the slab's atoms. Those over 4 Å under the top are held. So are the magnetic atoms and their nearest neighbours, out to 1.15 times each one's shortest distance, where PET-OMat had relaxed them, since PET-MAD has no spin. Any binding to them is therefore unsure, in either direction. Water is also started split, as OH and H. A molecule counts as split if its own bonds have changed. After each try the molecule is taken away and the face relaxed again. If that lies over 0.05 eV under the clean face, the molecule has also set off a change of the face, and E_slab is the changed face's energy. A try doesn't count if it gains over 6 eV, if it only swaps an H with the slab, or if the molecule or a piece of it ends over 4.5 Å from the slab.

## The search

PET-MAD returned −503.6073 eV for the clean slab, and the following for the molecules alone.

| Molecule | Energy (eV) | Bonds (Å) |
| --- | --- | --- |
| H₂O | −15.3019 | O–H 0.96, O–H 0.96 |
| CO₂ | −24.7570 | C–O 1.16, C–O 1.16 |
| CO | −16.0395 | O–C 1.13 |
| NH₃ | −20.7768 | N–H 1.01, N–H 1.01, N–H 1.01 |

### H₂O

The contacts are the shortest distance from each of the molecule's elements to the slab, and name the molecule's atom first. The height is its mean above the face's outermost atom.

| Started | Ended | Energy (eV) | E_slab (eV) | Adsorption energy (eV) | Its bonds (Å) | Closest contacts (Å) | Height (Å) | Face's largest move (Å) | Counts |
| --- | --- | --- | --- | --- | --- | --- | --- | --- | --- |
| whole | whole | −520.0177 | −503.6073 | −1.108 | O–H 0.97, O–H 0.97 | O–Cr 2.07, H–Cl 2.54 | 1.04 | 0.17 | yes |
| whole | whole | −519.8951 | −503.6073 | −0.986 | O–H 0.96, O–H 0.97 | O–Cr 2.11, H–Cr 2.60 | 1.20 | 0.13 | yes |
| whole | whole | −519.6669 | −503.6073 | −0.758 | O–H 0.96, O–H 0.97 | O–Li 1.95, H–Li 2.53 | 0.30 | 0.61 | yes |
| split | whole | −519.6669 | −503.6073 | −0.758 | O–H 0.96, O–H 0.97 | O–Li 1.95, H–Li 2.52 | 0.24 | 0.63 | yes |
| whole | whole | −519.6665 | −503.6073 | −0.757 | O–H 0.96, O–H 0.96 | O–Li 1.94, H–Li 2.53 | 0.33 | 0.63 | yes |
| whole | whole | −519.6664 | −503.6073 | −0.757 | O–H 0.96, O–H 0.97 | O–Li 1.95, H–Li 2.52 | 0.26 | 0.67 | yes |
| whole | whole | −519.6659 | −503.6073 | −0.757 | O–H 0.96, O–H 0.96 | O–Li 1.95, H–Li 2.53 | 0.27 | 0.58 | yes |
| whole | whole | −519.6632 | −503.6073 | −0.754 | O–H 0.96, O–H 0.96 | O–Li 1.94, H–Li 2.54 | 0.34 | 0.55 | yes |
| whole | whole | −519.5442 | −503.6073 | −0.635 | O–H 0.96, O–H 0.96 | O–Li 1.98, H–Li 2.42 | 0.29 | 0.56 | yes |
| split | whole | −519.4850 | −503.6073 | −0.576 | O–H 0.96, O–H 0.97 | O–Cu 2.15, H–Cl 2.33 | 0.90 | 0.54 | yes |
| whole | whole | −519.4840 | −503.6073 | −0.575 | O–H 0.96, O–H 0.97 | O–Cu 2.15, H–Cl 2.31 | 0.86 | 0.52 | yes |
| whole | whole | −519.4537 | −503.6073 | −0.544 | O–H 0.96, O–H 0.97 | O–Cu 2.13, H–Cl 2.34 | 1.03 | 0.53 | yes |
| split | whole | −519.4295 | −503.6073 | −0.520 | O–H 0.96, O–H 0.96 | O–Cu 2.16, H–Cu 2.61 | 0.80 | 0.55 | yes |
| whole | whole | −519.3391 | −503.6073 | −0.430 | O–H 0.96, O–H 0.96 | O–Cu 2.21, H–Cu 2.61 | 1.37 | 0.45 | yes |
| split | whole | −519.2489 | −503.6073 | −0.340 | O–H 0.97, O–H 0.97 | O–Cu 2.09, H–Cl 2.26 | −0.78 | 1.44 | yes, though still falling |
| whole | whole | −519.0463 | −503.6073 | −0.137 | O–H 0.94, O–H 0.95 | H–Cl 2.77, O–Cl 3.04 | 2.42 | 0.11 | yes, though still falling |
| whole | whole | −519.0267 | −503.6073 | −0.118 | O–H 0.96, O–H 0.96 | H–Cl 2.51, O–Cl 3.29 | 2.62 | 0.11 | yes |
| split | split | −519.0002 | −503.6073 | −0.091 | O–H 0.97 | H–Cu 1.54, O–Cr 1.77 | 0.01 | 1.13 | yes |
| whole | whole | −518.9762 | −503.6073 | −0.067 | O–H 0.96, O–H 0.96 | H–Cl 2.83, O–Cl 3.43 | 2.28 | 0.05 | yes |
| split | split | −518.6504 | −503.6073 | 0.259 | O–H 0.97 | H–Ga 1.64, O–Cr 1.78 | −0.05 | 0.56 | yes |
| split | split | −518.2832 | −503.6073 | 0.626 | O–H 0.96 | H–Ga 1.62, O–Li 1.86 | −0.71 | 1.87 | yes |
| split | split | −518.2816 | −503.6073 | 0.628 | O–H 0.96 | H–Ga 1.62, O–Li 1.85 | −0.76 | 1.90 | yes |
| split | split | −517.8027 | −503.6073 | 1.106 | O–H 0.96 | H–Cl 1.31, O–Ga 1.87 | −0.41 | 2.47 | yes, though still falling |
| split | split | −517.7187 | −503.6073 | 1.190 | O–H 0.96 | H–Ga 1.63, O–Ga 1.81 | −1.31 | 1.00 | yes |
| split | split | −517.6295 | −503.6073 | 1.280 | O–H 0.97 | H–Cl 1.33, O–Cr 1.78 | 1.20 | 0.52 | yes |
| split | split | −516.7590 | −503.6073 | 2.150 | O–H 0.96 | H–Cl 1.31, O–Cu 1.77 | 0.93 | 1.84 | yes |
| split | split | −516.7354 | −503.6073 | 2.174 | O–H 0.96 | H–Cu 1.50, O–Cu 1.80 | 0.71 | 1.13 | yes |
| split | split | −516.3537 | −503.6073 | 2.556 | O–H 0.95 | H–Cl 1.40, O–Li 1.70 | −0.46 | 1.77 | yes, though still falling |

### CO₂

| Started | Ended | Energy (eV) | E_slab (eV) | Adsorption energy (eV) | Its bonds (Å) | Closest contacts (Å) | Height (Å) | Face's largest move (Å) | Counts |
| --- | --- | --- | --- | --- | --- | --- | --- | --- | --- |
| whole | whole | −529.0004 | −503.6073 | −0.636 | C–O 1.15, C–O 1.17 | O–Cr 2.12, C–Cr 3.22 | 1.77 | 0.16 | yes |
| whole | whole | −528.9653 | −503.6073 | −0.601 | C–O 1.16, C–O 1.16 | O–Cr 2.11, C–Cr 3.23 | 2.18 | 0.25 | yes |
| whole | whole | −528.9160 | −503.6073 | −0.552 | C–O 1.15, C–O 1.17 | O–Li 2.09, C–Li 3.03 | 0.93 | 0.34 | yes |
| whole | whole | −528.9086 | −503.6073 | −0.544 | C–O 1.15, C–O 1.17 | O–Li 2.09, C–Li 3.03 | 1.12 | 0.35 | yes |
| whole | whole | −528.9010 | −503.6073 | −0.537 | C–O 1.15, C–O 1.16 | O–Li 2.09, C–Li 3.08 | 1.26 | 0.37 | yes |
| whole | whole | −528.8933 | −503.6073 | −0.529 | C–O 1.15, C–O 1.17 | O–Cr 2.21, C–Cl 2.97 | 2.31 | 0.30 | yes |
| whole | whole | −528.8892 | −503.6073 | −0.525 | C–O 1.15, C–O 1.17 | O–Li 2.08, C–Li 3.07 | 1.25 | 0.44 | yes |
| whole | whole | −528.8713 | −503.6073 | −0.507 | C–O 1.15, C–O 1.16 | O–Li 2.07, C–Li 3.13 | 1.14 | 0.38 | yes |
| whole | whole | −528.7952 | −503.6073 | −0.431 | C–O 1.16, C–O 1.17 | O–Cu 2.58, C–Cu 3.30 | 2.11 | 0.17 | yes |
| whole | whole | −528.7773 | −503.6073 | −0.413 | C–O 1.16, C–O 1.16 | O–Cu 2.71, C–Cu 3.21 | 2.08 | 0.15 | yes |
| whole | whole | −528.7694 | −503.6073 | −0.405 | C–O 1.16, C–O 1.16 | O–Cl 3.38, C–Cl 3.47 | 2.18 | 0.04 | yes |
| whole | whole | −528.7433 | −503.6073 | −0.379 | C–O 1.16, C–O 1.16 | O–Cu 3.12, C–Cl 3.24 | 1.97 | 0.13 | yes |
| whole | whole | −528.6800 | −503.6073 | −0.316 | C–O 1.16, C–O 1.16 | C–Cl 3.51, O–Cl 3.57 | 2.40 | 0.05 | yes |
| whole | whole | −528.6749 | −503.6073 | −0.311 | C–O 1.16, C–O 1.16 | C–Cl 3.30, O–Cl 3.48 | 2.81 | 0.06 | yes |

### CO

| Started | Ended | Energy (eV) | E_slab (eV) | Adsorption energy (eV) | Its bonds (Å) | Closest contacts (Å) | Height (Å) | Face's largest move (Å) | Counts |
| --- | --- | --- | --- | --- | --- | --- | --- | --- | --- |
| whole | whole | −520.7726 | −503.6073 | −1.126 | O–C 1.13 | C–Cu 1.81, O–Cu 2.94 | 1.62 | 1.13 | yes |
| whole | whole | −520.0971 | −503.6073 | −0.450 | O–C 1.14 | O–Cr 1.96, C–Cr 3.11 | 1.50 | 0.34 | yes |
| whole | whole | −519.9837 | −503.6073 | −0.337 | O–C 1.12 | C–Li 2.31, O–Li 3.41 | 0.62 | 0.36 | yes |
| whole | whole | −519.9780 | −503.6073 | −0.331 | O–C 1.12 | C–Li 2.30, O–Li 3.41 | 0.74 | 0.34 | yes |
| whole | whole | −519.9120 | −503.6073 | −0.265 | O–C 1.13 | O–Li 2.25, C–Li 3.29 | 0.54 | 0.28 | yes |
| whole | whole | −519.9108 | −503.6073 | −0.264 | O–C 1.13 | O–Li 2.24, C–Li 3.25 | 0.49 | 0.30 | yes |
| whole | whole | −519.8172 | −503.6073 | −0.170 | O–C 1.13 | O–Cr 2.92, C–Cl 3.32 | 1.80 | 0.03 | yes |
| whole | whole | −519.8055 | −503.6073 | −0.159 | O–C 1.14 | C–Cr 3.17, O–Cl 3.43 | 2.69 | 0.05 | yes, though still falling |
| whole | whole | −519.8014 | −503.6073 | −0.155 | O–C 1.13 | O–Cu 3.27, C–Cu 3.30 | 1.73 | 0.07 | yes |
| whole | whole | −519.7878 | −503.6073 | −0.141 | O–C 1.13 | O–Cu 3.22, C–Cu 3.48 | 1.95 | 0.04 | yes |
| whole | whole | −519.7499 | −503.6073 | −0.103 | O–C 1.13 | C–Cl 3.36, O–Cl 3.54 | 2.56 | 0.04 | yes |
| whole | whole | −519.7489 | −503.6073 | −0.102 | O–C 1.13 | O–Cl 3.53, C–Cl 3.72 | 3.07 | 0.04 | yes |
| whole | whole | −519.7447 | −503.6073 | −0.098 | O–C 1.13 | O–Cl 3.70, C–Cl 3.90 | 2.53 | 0.05 | yes |
| whole | whole | −519.7370 | −503.6073 | −0.090 | O–C 1.12 | C–Cl 3.40, O–Cl 3.55 | 2.16 | 0.03 | yes |

### NH₃

| Started | Ended | Energy (eV) | E_slab (eV) | Adsorption energy (eV) | Its bonds (Å) | Closest contacts (Å) | Height (Å) | Face's largest move (Å) | Counts |
| --- | --- | --- | --- | --- | --- | --- | --- | --- | --- |
| whole | whole | −525.9018 | −503.6073 | −1.518 | N–H 1.01, N–H 1.02, N–H 1.02 | N–Cr 2.09, H–Cl 2.56 | 1.29 | 0.18 | yes |
| whole | whole | −525.8999 | −503.6073 | −1.516 | N–H 1.01, N–H 1.01, N–H 1.02 | N–Cr 2.09, H–Cl 2.56 | 1.27 | 0.21 | yes |
| whole | whole | −525.3155 | −503.6073 | −0.931 | N–H 1.01, N–H 1.01, N–H 1.02 | N–Cu 2.02, H–Cl 2.50 | 1.30 | 0.82 | yes |
| whole | whole | −525.3006 | −503.6073 | −0.917 | N–H 1.01, N–H 1.01, N–H 1.02 | N–Cu 2.01, H–Cu 2.55 | 1.25 | 0.87 | yes |
| whole | whole | −525.2859 | −503.6073 | −0.902 | N–H 1.01, N–H 1.01, N–H 1.02 | N–Cu 1.98, H–Cu 2.53 | 1.42 | 1.37 | yes |
| whole | whole | −525.2630 | −503.6073 | −0.879 | N–H 1.01, N–H 1.01, N–H 1.01 | N–Li 2.04, H–Li 2.54 | 0.49 | 0.64 | yes |
| whole | whole | −525.2553 | −503.6073 | −0.871 | N–H 1.01, N–H 1.01, N–H 1.01 | N–Li 2.04, H–Li 2.57 | 0.59 | 0.58 | yes |
| whole | whole | −525.2523 | −503.6073 | −0.868 | N–H 1.01, N–H 1.01, N–H 1.01 | N–Li 2.04, H–Li 2.57 | 0.67 | 0.58 | yes |
| whole | whole | −525.0662 | −503.6073 | −0.682 | N–H 1.02, N–H 1.02, N–H 1.02 | N–Ga 2.17, H–Ga 2.69 | −0.09 | 0.69 | yes, though still falling |
| whole | whole | −524.4639 | −503.6073 | −0.080 | N–H 1.01, N–H 1.01, N–H 1.01 | H–Cl 2.74, N–Cl 3.70 | 2.18 | 0.05 | yes |
| whole | whole | −524.4502 | −503.6073 | −0.066 | N–H 1.01, N–H 1.01, N–H 1.01 | H–Cl 2.96, N–Cl 3.51 | 2.63 | 0.05 | yes |
| whole | whole | −524.4479 | −503.6073 | −0.064 | N–H 1.01, N–H 1.01, N–H 1.01 | H–Cl 2.73, N–Cl 3.67 | 2.34 | 0.06 | yes |
| whole | whole | −524.4362 | −503.6073 | −0.052 | N–H 1.01, N–H 1.01, N–H 1.01 | H–Cl 3.12, N–Cl 3.72 | 3.21 | 0.04 | yes |
| whole | whole | −524.3965 | −503.6073 | −0.012 | N–H 1.01, N–H 1.01, N–H 1.01 | H–Cl 3.17, N–Cl 3.57 | 3.25 | 0.08 | yes |

For the most strongly bound try, NH₃, E = −525.9018 − (−503.6073) − (−20.7768) = −1.518 eV. The whole search took 10 minutes on a machine with 60 CPU cores.

## Result

| Molecule | PET-MAD (eV) | Closest contacts (Å) |
| --- | --- | --- |
| NH₃ | −1.52 | N–Cr 2.09, H–Cl 2.56 |
| CO | −1.13 | C–Cu 1.81, O–Cu 2.94 |
| H₂O | −1.11 | O–Cr 2.07, H–Cl 2.54 |
| CO₂ | −0.64 | O–Cr 2.12, C–Cr 3.22 |
| H₂O, split | −0.09 | H–Cu 1.54, O–Cr 1.77 |

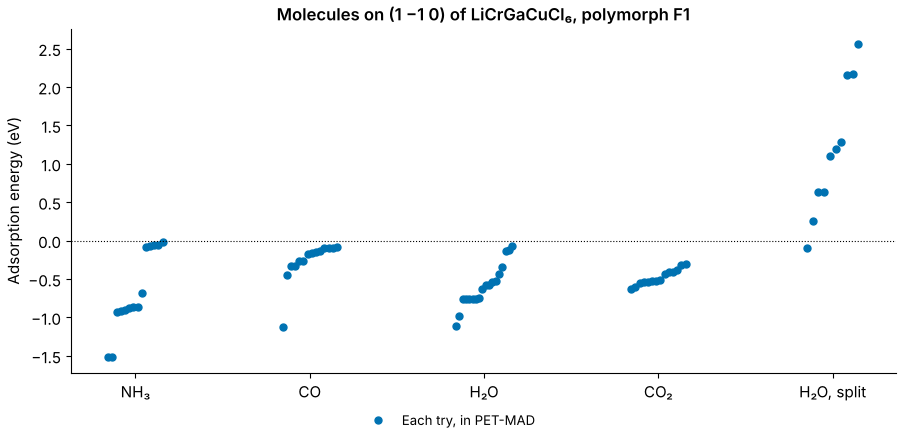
The adsorption energy at the end of each try that counts. Below zero the molecule is bound.

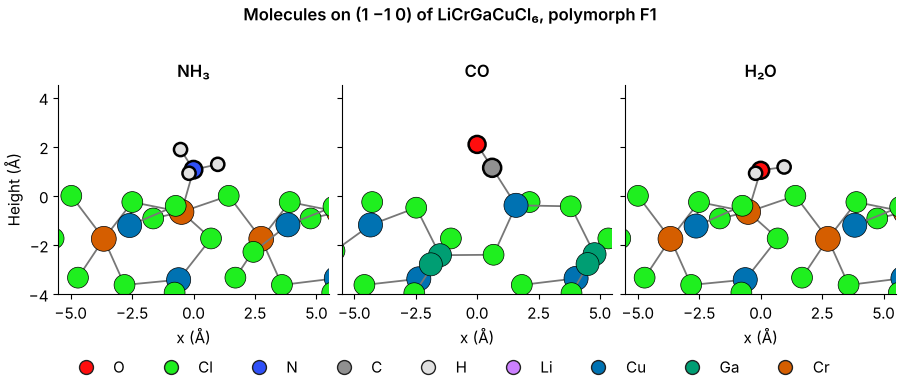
The geometries of the most strongly bound molecules in PET-MAD, seen along y, with a slice of the slab 7.2 Å deep. The molecule's atoms have heavy outlines and are drawn in front, and heights are from the face's outermost atom, which can lie outside the slice.

## Limits

These are static energies at 0 K for one molecule in each cell, with no zero-point energy or entropy. No barrier to splitting was calculated, and a search from random starts can miss the lowest site. Molecules with a spin, such as O₂, were left out, as PET-MAD has none. CO₂ was only started straight, and its lowest try stayed nearly so. Bent and bonded to the face, it might bind far more strongly. Under CO an atom of the face moves 1.1 Å. Under H₂O, split, an atom of the face moves 1.1 Å. No try has a value in DFT, so these have no error bar.

## Warnings and later runs

These are from the report's output for this calculation, and apply here too.

PET-MAD usually overbinds CO₂. On other faces, DFT bound it more weakly in 95% of 257 checks, by a median of 0.15 eV, or 28%.
